# The orderings of ZnFeNiI6 on framework F4

The nominal charges in ZnFeNiI6 are Zn +2, Fe +2, Ni +2 and I -1. This lists ways in which its elements can be arranged on one framework, each relaxed, atoms and cell together. These energies come from a learned interatomic potential, not from DFT, and are for static structures at zero pressure.

Framework F4 was taken from state S1459. In its cell of 54 atoms, Fe, Ni and Zn share sites, which gives 17153136 arrangements. With the shared sites taken as alike it has space group R-3m, and 36 symmetry operations map the cell on itself. 2160 distinct ones were relaxed. A lattice cluster expansion proposed most of them, by importance sampling, but every energy is the potential's own.

The mean cell, in Å and degrees: a 7.975, b 10.548, c 20.422, α 79.3, β 95.6, γ 100.9
Its other atoms, in fractional coordinates:
I 0.260 0.751 0.488
I 0.594 0.415 0.156
I 0.260 0.082 0.156
I 0.593 0.750 0.822
I 0.927 0.748 0.156
I 0.593 0.082 0.487
I 0.260 0.416 0.822
I 0.927 0.083 0.822
I 0.927 0.417 0.487
I 0.843 0.918 0.645
I 0.175 0.585 0.313
I 0.177 0.252 0.646
I 0.510 0.251 0.981
I 0.177 0.918 0.981
I 0.843 0.585 0.981
I 0.510 0.587 0.646
I 0.508 0.918 0.314
I 0.842 0.251 0.313
I 0.761 0.751 0.488
I 0.093 0.414 0.156
I 0.761 0.083 0.156
I 0.095 0.749 0.822
I 0.426 0.748 0.155
I 0.094 0.082 0.488
I 0.761 0.416 0.822
I 0.428 0.082 0.822
I 0.427 0.416 0.487
I 0.342 0.919 0.645
I 0.675 0.584 0.314
I 0.675 0.252 0.646
I 0.009 0.252 0.981
I 0.675 0.918 0.981
I 0.342 0.585 0.981
I 0.009 0.587 0.645
I 0.010 0.919 0.314
I 0.342 0.251 0.313
The shared sites:
1 0.551 0.835 0.567
2 0.885 0.834 0.901
3 0.885 0.500 0.235
4 0.885 0.168 0.566
5 0.552 0.500 0.902
6 0.218 0.167 0.901
7 0.551 0.167 0.235
8 0.218 0.833 0.235
9 0.218 0.501 0.566
10 0.051 0.835 0.566
11 0.385 0.834 0.901
12 0.384 0.500 0.235
13 0.385 0.168 0.566
14 0.052 0.500 0.902
15 0.718 0.167 0.901
16 0.051 0.166 0.235
17 0.718 0.833 0.235
18 0.718 0.501 0.566

Each line gives the elements on the shared sites in that order, the space group before relaxing if it isn't P1, the number of arrangements that symmetry makes the same as this one, the relaxed volume in Å³/atom, and the energy in meV per atom above the lowest state of ZnFeNiI6 that the search found. These are the 100 lowest of the 2160, in no order.

Zn Fe Ni Ni Fe Fe Zn Ni Ni Zn Fe Zn Zn Fe Fe Ni Zn Ni, ×36, 30.60, +20.3
Zn Fe Zn Zn Fe Fe Zn Ni Ni Ni Fe Ni Ni Fe Fe Zn Ni Zn, ×36, 30.60, +20.3
Zn Fe Ni Zn Fe Fe Zn Ni Ni Ni Fe Fe Ni Fe Zn Ni Zn Zn, ×36, 30.62, +20.4
Zn Fe Zn Zn Fe Fe Zn Ni Ni Ni Fe Fe Ni Fe Zn Ni Ni Zn, ×36, 30.61, +20.4
Zn Fe Zn Ni Fe Fe Zn Ni Ni Ni Fe Zn Ni Fe Fe Ni Zn Zn, ×36, 30.61, +20.2
Zn Fe Ni Ni Fe Fe Fe Ni Ni Ni Zn Zn Zn Fe Fe Ni Zn Zn, ×36, 30.61, +20.3
Zn Fe Ni Ni Fe Fe Zn Ni Ni Ni Zn Zn Zn Fe Fe Ni Zn Fe, ×36, 30.60, +20.3
Ni Ni Fe Zn Zn Ni Fe Zn Ni Fe Ni Fe Ni Zn Zn Fe Fe Zn, ×36, 30.62, +20.5
Zn Fe Zn Ni Fe Fe Zn Ni Ni Ni Fe Zn Zn Fe Fe Ni Zn Ni, ×36, 30.61, +20.3
Zn Fe Fe Zn Fe Fe Zn Ni Ni Ni Fe Zn Ni Fe Zn Ni Ni Zn, ×36, 30.61, +20.5
Zn Fe Ni Ni Fe Fe Zn Ni Ni Zn Fe Zn Ni Fe Fe Ni Zn Zn, ×36, 30.61, +20.3
Zn Fe Ni Zn Fe Fe Zn Ni Ni Ni Fe Zn Ni Fe Fe Zn Ni Zn, ×36, 30.61, +20.4
Zn Fe Zn Ni Fe Fe Zn Ni Ni Zn Fe Zn Ni Fe Fe Ni Ni Zn, ×36, 30.61, +20.5
Zn Fe Zn Ni Fe Fe Zn Ni Ni Ni Fe Zn Ni Fe Fe Zn Ni Zn, ×36, 30.61, +20.4
Zn Fe Ni Zn Fe Fe Zn Ni Ni Zn Fe Zn Ni Fe Fe Ni Ni Zn, ×36, 30.61, +20.4
Zn Fe Ni Fe Fe Fe Zn Ni Ni Ni Fe Zn Zn Ni Fe Ni Zn Zn, ×36, 30.62, +20.5
Zn Fe Zn Zn Fe Fe Zn Ni Ni Ni Fe Zn Zn Fe Fe Ni Ni Ni, ×36, 30.61, +20.4
Zn Fe Ni Zn Fe Fe Zn Ni Ni Ni Fe Zn Ni Fe Fe Ni Zn Zn, P-1, ×18, 30.61, +20.2
Zn Fe Zn Fe Fe Fe Zn Ni Ni Ni Fe Zn Ni Fe Zn Ni Ni Zn, ×36, 30.61, +20.5
Zn Fe Ni Ni Fe Fe Fe Ni Ni Ni Fe Zn Zn Zn Fe Ni Zn Zn, ×36, 30.61, +20.3
Zn Ni Fe Ni Zn Fe Fe Fe Ni Ni Zn Fe Zn Ni Fe Zn Zn Ni, ×36, 30.62, +20.4
Zn Fe Zn Zn Fe Fe Zn Ni Ni Ni Fe Zn Ni Fe Fe Ni Ni Zn, ×36, 30.60, +20.3
Ni Fe Zn Zn Fe Fe Zn Ni Zn Ni Fe Zn Ni Fe Fe Ni Ni Zn, ×36, 30.61, +20.4
Zn Fe Ni Ni Fe Fe Zn Ni Ni Ni Fe Zn Zn Fe Fe Zn Zn Ni, ×36, 30.61, +20.5
Zn Fe Zn Zn Zn Fe Zn Ni Ni Ni Fe Zn Ni Fe Fe Ni Ni Fe, ×36, 30.62, +20.5
Zn Fe Ni Zn Zn Fe Fe Ni Ni Ni Fe Zn Ni Fe Fe Ni Zn Zn, ×36, 30.62, +20.4
Zn Zn Ni Ni Fe Fe Zn Ni Ni Ni Fe Zn Fe Fe Fe Ni Zn Zn, ×36, 30.61, +20.4
Zn Fe Zn Zn Zn Fe Fe Ni Ni Ni Fe Zn Ni Fe Fe Ni Ni Zn, ×36, 30.61, +20.5
Zn Fe Ni Ni Fe Fe Zn Ni Ni Ni Fe Zn Zn Fe Zn Ni Fe Zn, ×36, 30.61, +20.3
Zn Fe Ni Zn Fe Fe Zn Ni Ni Zn Fe Ni Ni Fe Fe Ni Zn Zn, ×36, 30.61, +20.2
Fe Ni Zn Fe Zn Ni Zn Ni Fe Fe Fe Ni Zn Ni Zn Ni Zn Fe, ×36, 30.61, +20.4
Zn Fe Ni Ni Fe Fe Ni Ni Zn Ni Fe Zn Zn Fe Fe Ni Zn Zn, ×36, 30.61, +20.4
Zn Fe Zn Zn Zn Fe Zn Ni Ni Ni Fe Fe Ni Fe Fe Ni Ni Zn, ×36, 30.61, +20.4
Zn Fe Ni Zn Zn Fe Zn Ni Ni Ni Fe Fe Ni Fe Fe Ni Zn Zn, ×36, 30.61, +20.4
Zn Fe Zn Zn Fe Fe Ni Ni Ni Ni Fe Zn Ni Fe Fe Zn Ni Zn, ×36, 30.61, +20.4
Ni Fe Zn Zn Fe Fe Zn Zn Ni Ni Fe Zn Ni Fe Fe Ni Ni Zn, ×36, 30.62, +20.5
Fe Fe Ni Ni Zn Fe Zn Ni Ni Ni Fe Zn Zn Fe Fe Ni Zn Zn, ×36, 30.61, +20.3
Ni Ni Fe Zn Ni Zn Fe Fe Ni Zn Fe Fe Ni Zn Ni Fe Zn Zn, ×36, 30.63, +20.5
Zn Fe Ni Ni Fe Fe Zn Ni Ni Ni Fe Fe Zn Zn Fe Ni Zn Zn, ×36, 30.61, +20.4
Zn Fe Fe Zn Zn Fe Zn Ni Ni Ni Fe Zn Ni Fe Fe Ni Ni Zn, ×36, 30.61, +20.5
Fe Fe Ni Zn Fe Zn Zn Ni Ni Ni Fe Zn Ni Fe Fe Ni Zn Zn, ×36, 30.62, +20.4
Fe Fe Zn Zn Fe Zn Zn Ni Ni Ni Fe Zn Ni Fe Fe Ni Ni Zn, ×36, 30.61, +20.5
Zn Fe Ni Ni Fe Zn Zn Ni Ni Ni Fe Fe Zn Fe Fe Ni Zn Zn, ×36, 30.61, +20.4
Zn Zn Fe Zn Fe Fe Zn Ni Ni Ni Fe Zn Ni Fe Fe Ni Ni Zn, ×36, 30.62, +20.5
Zn Fe Ni Zn Fe Zn Zn Ni Ni Ni Fe Zn Ni Fe Fe Ni Fe Zn, ×36, 30.61, +20.4
Fe Zn Zn Zn Ni Zn Fe Ni Fe Fe Ni Ni Fe Ni Zn Ni Zn Fe, ×36, 30.62, +20.5
Zn Fe Zn Zn Fe Fe Ni Ni Ni Ni Fe Zn Ni Fe Fe Ni Zn Zn, ×36, 30.61, +20.3
Zn Fe Ni Ni Zn Fe Zn Ni Ni Ni Fe Zn Zn Fe Fe Ni Fe Zn, ×36, 30.61, +20.3
Zn Fe Ni Zn Fe Fe Fe Ni Ni Ni Fe Zn Ni Fe Zn Ni Zn Zn, ×36, 30.61, +20.4
Fe Zn Ni Ni Fe Fe Zn Ni Ni Ni Fe Zn Zn Fe Fe Ni Zn Zn, ×36, 30.62, +20.4
Fe Fe Ni Zn Fe Fe Zn Ni Ni Ni Zn Zn Ni Fe Fe Ni Zn Zn, ×36, 30.61, +20.4
Zn Zn Zn Zn Fe Fe Zn Ni Ni Ni Fe Fe Ni Fe Fe Ni Ni Zn, ×36, 30.61, +20.5
Zn Fe Ni Ni Fe Fe Zn Ni Ni Ni Zn Fe Zn Fe Fe Ni Zn Zn, ×36, 30.61, +20.3
Zn Fe Zn Zn Fe Fe Ni Ni Ni Zn Fe Zn Ni Fe Fe Ni Ni Zn, ×36, 30.60, +20.4
Zn Fe Ni Zn Fe Fe Ni Ni Ni Zn Fe Zn Ni Fe Fe Ni Zn Zn, ×36, 30.61, +20.5
Zn Fe Zn Fe Zn Fe Zn Ni Ni Ni Fe Zn Ni Fe Fe Ni Ni Zn, ×36, 30.61, +20.5
Zn Fe Zn Zn Fe Fe Zn Ni Ni Ni Fe Zn Ni Fe Fe Ni Zn Ni, ×36, 30.61, +20.5
Zn Fe Ni Zn Fe Fe Zn Zn Ni Ni Fe Zn Ni Fe Fe Ni Ni Zn, P-1, ×18, 30.61, +20.3
Zn Fe Ni Ni Fe Zn Zn Ni Ni Ni Fe Zn Fe Fe Fe Ni Zn Zn, ×36, 30.62, +20.4
Zn Fe Ni Zn Fe Fe Zn Ni Ni Ni Zn Zn Ni Fe Fe Ni Zn Fe, ×36, 30.62, +20.4
Fe Fe Zn Zn Fe Fe Zn Ni Ni Ni Fe Zn Ni Fe Zn Ni Ni Zn, ×36, 30.62, +20.5
Zn Fe Ni Zn Fe Fe Fe Ni Ni Ni Zn Zn Ni Fe Fe Ni Zn Zn, ×36, 30.62, +20.4
Zn Zn Ni Ni Fe Fe Fe Ni Ni Ni Fe Zn Zn Fe Fe Ni Zn Zn, ×36, 30.61, +20.4
Zn Fe Ni Zn Fe Fe Zn Ni Ni Ni Fe Zn Ni Zn Fe Ni Zn Fe, ×36, 30.62, +20.5
Zn Fe Zn Ni Fe Fe Zn Ni Ni Ni Fe Zn Zn Fe Fe Ni Ni Zn, ×36, 30.61, +20.3
Zn Fe Ni Ni Fe Fe Zn Ni Ni Ni Fe Zn Zn Fe Fe Ni Zn Zn, P-1, ×18, 30.61, +20.1
Zn Fe Ni Ni Zn Fe Zn Ni Ni Ni Fe Zn Zn Fe Fe Ni Zn Fe, ×36, 30.62, +20.3
Zn Fe Ni Zn Fe Zn Zn Ni Ni Ni Fe Zn Ni Fe Fe Ni Zn Fe, ×36, 30.61, +20.4
Zn Fe Zn Ni Fe Fe Zn Ni Ni Ni Fe Ni Zn Fe Fe Ni Zn Zn, P-1, ×18, 30.61, +20.2
Zn Fe Ni Zn Fe Zn Zn Ni Ni Ni Fe Fe Ni Fe Fe Ni Zn Zn, ×36, 30.61, +20.4
Zn Ni Ni Fe Zn Fe Zn Ni Fe Fe Zn Ni Fe Ni Zn Ni Zn Fe, ×36, 30.61, +20.4
Zn Fe Zn Zn Fe Fe Ni Ni Ni Ni Fe Zn Zn Fe Fe Ni Ni Zn, ×36, 30.61, +20.4
Zn Fe Fe Zn Fe Fe Zn Ni Ni Ni Fe Zn Ni Zn Fe Ni Ni Zn, ×36, 30.61, +20.5
Zn Fe Zn Ni Fe Fe Zn Ni Zn Ni Fe Zn Ni Fe Fe Ni Ni Zn, P-1, ×18, 30.61, +20.4
Zn Fe Ni Ni Fe Fe Fe Zn Ni Ni Fe Zn Zn Fe Zn Zn Ni Ni, ×36, 30.61, +20.4
Fe Fe Ni Zn Zn Fe Zn Ni Ni Ni Fe Zn Ni Fe Fe Ni Zn Zn, ×36, 30.62, +20.4
Zn Fe Fe Ni Fe Ni Zn Ni Ni Ni Fe Zn Zn Fe Fe Ni Zn Zn, ×36, 30.61, +20.5
Zn Fe Fe Zn Fe Zn Zn Ni Ni Ni Fe Zn Ni Fe Fe Ni Ni Zn, ×36, 30.62, +20.5
Fe Fe Zn Zn Zn Fe Zn Ni Ni Ni Fe Zn Ni Fe Fe Ni Ni Zn, ×36, 30.61, +20.5
Zn Fe Ni Ni Fe Fe Zn Ni Ni Ni Zn Zn Zn Fe Fe Ni Fe Zn, ×36, 30.61, +20.3
Fe Zn Fe Fe Zn Ni Ni Zn Fe Zn Ni Ni Fe Zn Ni Zn Ni Fe, ×36, 30.62, +20.5
Zn Fe Zn Zn Fe Fe Ni Zn Ni Ni Fe Zn Ni Fe Fe Ni Ni Zn, ×36, 30.62, +20.3
Zn Fe Ni Zn Fe Fe Zn Ni Ni Ni Fe Fe Ni Zn Fe Ni Zn Zn, ×36, 30.61, +20.4
Zn Fe Zn Zn Fe Fe Zn Ni Ni Ni Fe Fe Ni Zn Fe Ni Ni Zn, ×36, 30.62, +20.5
Fe Ni Ni Fe Zn Fe Ni Zn Fe Fe Zn Zn Fe Ni Zn Ni Ni Zn, ×36, 30.62, +20.4
Zn Fe Zn Fe Fe Fe Zn Ni Ni Ni Zn Zn Ni Fe Fe Ni Ni Zn, ×36, 30.62, +20.5
Zn Fe Ni Fe Fe Fe Zn Ni Ni Ni Zn Zn Ni Fe Fe Ni Zn Zn, ×36, 30.61, +20.4
Ni Fe Zn Zn Fe Fe Zn Ni Ni Ni Fe Zn Ni Fe Fe Zn Ni Zn, ×36, 30.61, +20.3
Zn Zn Ni Ni Fe Fe Zn Ni Ni Ni Fe Fe Zn Fe Fe Ni Zn Zn, ×36, 30.62, +20.4
Zn Fe Zn Zn Fe Fe Zn Ni Ni Ni Zn Fe Ni Fe Fe Ni Ni Zn, ×36, 30.61, +20.5
Zn Fe Zn Fe Fe Fe Zn Ni Ni Ni Fe Zn Ni Zn Fe Ni Ni Zn, ×36, 30.62, +20.5
Fe Zn Ni Zn Fe Fe Zn Ni Ni Ni Fe Zn Ni Fe Fe Ni Zn Zn, ×36, 30.61, +20.4
Ni Fe Zn Zn Fe Fe Zn Ni Ni Zn Fe Zn Ni Fe Fe Ni Ni Zn, ×36, 30.62, +20.4
Zn Fe Ni Ni Fe Fe Fe Ni Ni Ni Fe Zn Zn Fe Zn Ni Zn Zn, ×36, 30.61, +20.3
Fe Zn Zn Zn Fe Fe Zn Ni Ni Ni Fe Zn Ni Fe Fe Ni Ni Zn, ×36, 30.61, +20.5
Zn Fe Ni Zn Zn Fe Zn Ni Ni Ni Fe Zn Ni Fe Fe Ni Fe Zn, ×36, 30.62, +20.4
Zn Fe Ni Ni Fe Fe Zn Ni Ni Ni Fe Zn Zn Zn Fe Ni Fe Zn, ×36, 30.61, +20.4
Zn Fe Ni Zn Fe Fe Zn Ni Zn Ni Fe Ni Ni Fe Fe Ni Zn Zn, ×36, 30.61, +20.5
Zn Fe Ni Zn Fe Fe Zn Ni Zn Ni Fe Zn Ni Fe Fe Ni Ni Zn, ×36, 30.61, +20.5
Ni Ni Zn Zn Ni Zn Fe Fe Zn Zn Ni Fe Ni Zn Fe Fe Fe Ni, ×36, 30.61, +20.4

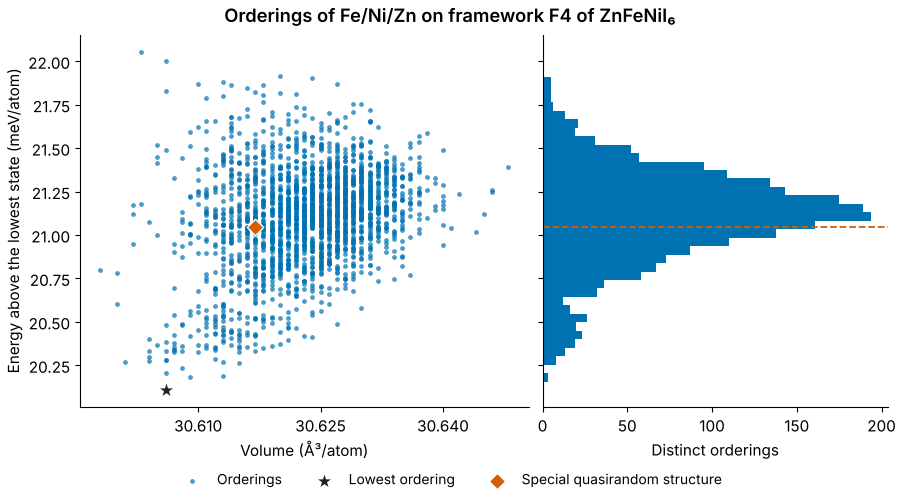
A sample of 2,160 orderings of Fe/Ni/Zn in the 54-atom cell of framework F4, weighted towards low energies, lies from +20.1 to +22.1 meV/atom once relaxed. The special quasirandom structure lies at +21.0.
